# The search for the structures of SiMo3H22

The nominal charges in SiMo3H22 are Si +4, Mo +6 and H -1. A search relaxed 36381 starts, in cells of up to 52 atoms, and found 4412 distinct states, numbered from the lowest. These energies come from a learned interatomic potential, not from DFT, and are for static structures at zero pressure. They are in meV per atom above the lowest state. A structure is given by its space group, its conventional cell in Å and degrees, and one atom of each site, with its Wyckoff position and fractional coordinates. Wave vectors and meshes refer to the primitive cell that was calculated, which isn't always the one printed. An atom's neighbours are those within 1.2 times the distance of its nearest, with each distance scaled by the two atoms' covalent radii, and any within the sum of those radii.

## The course of the search

Of the states, 11 lie within 5 meV/atom of the lowest, 22 within 10, 417 within 25, 1528 within 50 and 2614 within 100. After the first search, 3 more lineages each began from starts of their own, and then all were merged. Before the merger the first search ended at +15.4 meV/atom, and the others at +19.4, 0.0 and +12.3. No start reached the lowest state directly: it came from changing or reordering another, so a lower state may well exist. Within 50 meV/atom of it, starts reached 1528 states, 949 of them only once and 171 twice. By the Chao1 estimate about 2615 more in that range were missed.

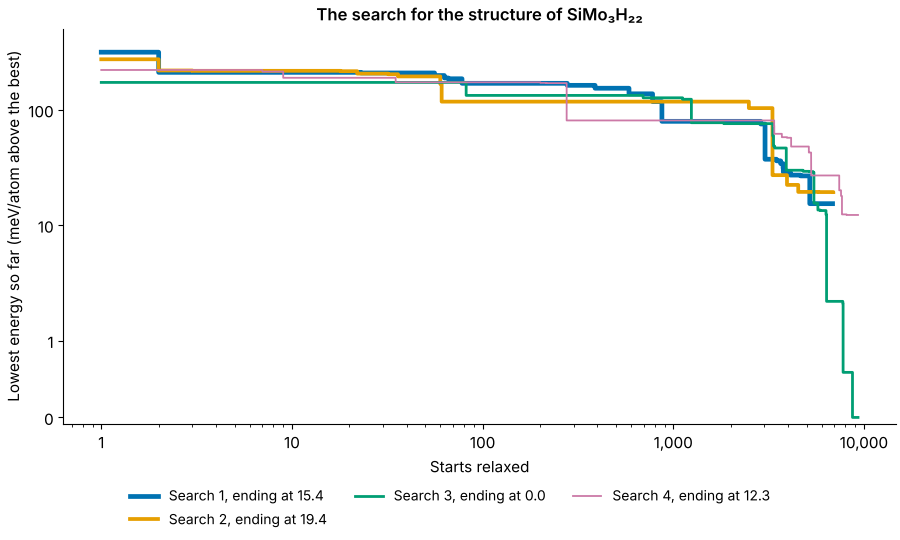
The lowest energy against the number of starts in 4 independent searches, which ended at 15.4, 19.4, 0.0 and 12.3 meV/atom above the lowest state. They were then merged, and 3,960 more starts, not shown, found nothing lower. The energy axis is linear up to 1 meV/atom and logarithmic above.

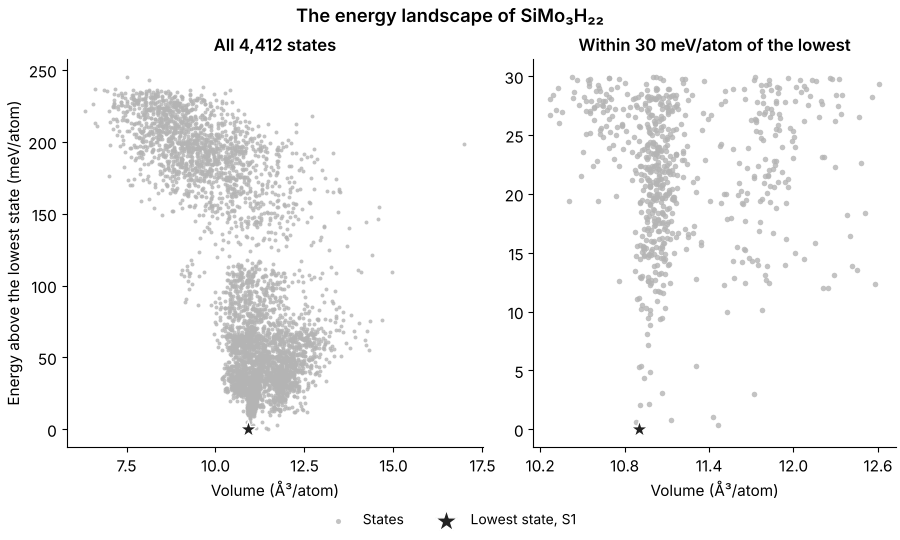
The energy and volume of the 4,412 states that the search relaxed fully, of which 654 lie within 30 meV/atom of the lowest. The lowest, S1, has space group P1 and 10.90 Å³/atom. Only the lower starts were followed to the end, so high states are under-counted.

## The low-lying structures

S1, with 52 atoms in the cell that was calculated:
P1; a 2.923, b 5.072, c 38.295, α 86.8, β 89.8, γ 90.0
Si 0.157 0.974 0.113
Si 0.665 0.566 0.895
Mo 0.661 0.490 0.002
Mo 0.663 0.185 0.943
Mo 0.659 0.133 0.064
Mo 0.163 0.684 0.944
Mo 0.159 0.633 0.065
Mo 0.161 0.988 0.006
H 0.160 0.314 0.034
H 0.164 0.019 0.920
H 0.162 0.338 0.972
H 0.658 0.447 0.088
H 0.665 0.245 0.895
H 0.660 0.811 0.036
H 0.157 0.653 0.113
H 0.662 0.840 0.974
H 0.905 0.128 0.666
H 0.982 0.300 0.409
H 0.026 0.704 0.553
H 0.535 0.759 0.467
H 0.010 0.247 0.492
H 0.033 0.224 0.676
H 0.849 0.390 0.420
H 0.891 0.310 0.507
H 0.412 0.845 0.454
H 0.110 0.797 0.539
H 0.288 0.818 0.380
H 0.609 0.268 0.587
H 0.728 0.101 0.749
H 0.549 0.355 0.323
H 0.553 0.655 0.635
H 0.105 0.477 0.254
H 0.178 0.869 0.301
H 0.434 0.598 0.715
H 0.100 0.063 0.827
H 0.681 0.433 0.335
H 0.654 0.752 0.622
H 0.725 0.507 0.178
H 0.595 0.169 0.762
H 0.721 0.986 0.212
H 0.205 0.590 0.798
H 0.245 0.393 0.243
H 0.085 0.638 0.782
H 0.051 0.960 0.288
H 0.305 0.702 0.705
H 0.607 0.416 0.167
H 0.487 0.182 0.575
H 0.579 0.904 0.225
H 0.238 0.112 0.842
H 0.422 0.924 0.371
H 0.666 0.607 0.856
H 0.156 0.985 0.152
Si has 2 H at 1.48–1.63 Å; Mo has 4 or 6 H at 1.87–2.13 Å; H–H contacts of 0.74 Å; Si–Mo contacts of 2.47–2.48 Å; Mo–Mo contacts of 2.81–2.92 Å.
Volume 10.90 Å³/atom. Energy 0.0 meV/atom.
By those neighbours, no two Si share an anion; the Mo polyhedra share corners and edges with one another and form sheets. All the bonds between cations and anions together form isolated groups and sheets.

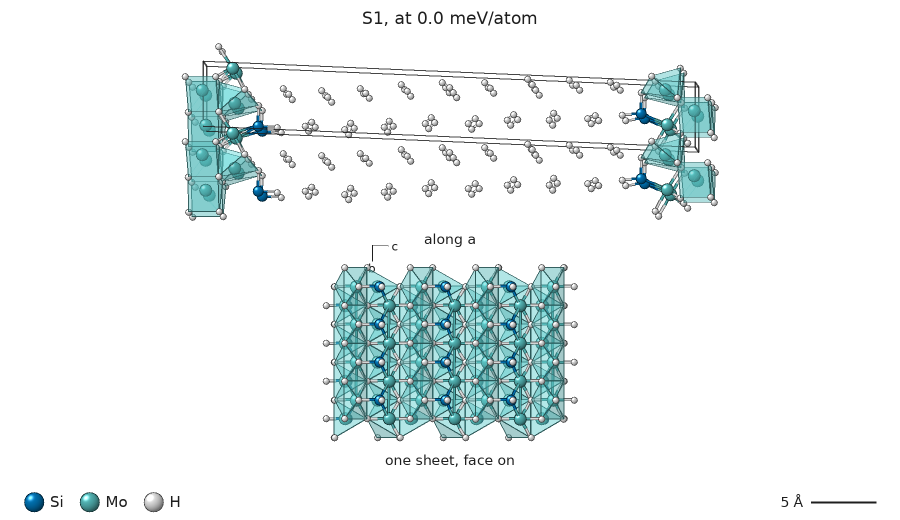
S1, at 0.0 meV/atom, seen along a (above) and as one sheet, face on (below), with its conventional cell outlined. Polyhedra are drawn round Mo where four to nine neighbours enclose it.

S2, with 52 atoms in the cell that was calculated:
P1; a 2.924, b 5.067, c 40.242, α 89.4, β 89.1, γ 90.0
Si 0.655 0.693 0.103
Si 0.200 0.210 0.896
Mo 0.677 0.732 0.001
Mo 0.190 0.567 0.942
Mo 0.165 0.558 0.057
Mo 0.690 0.067 0.942
Mo 0.665 0.058 0.057
Mo 0.178 0.233 0.998
H 0.171 0.895 0.030
H 0.695 0.745 0.919
H 0.684 0.400 0.969
H 0.160 0.232 0.080
H 0.200 0.531 0.896
H 0.671 0.392 0.028
H 0.655 0.014 0.103
H 0.184 0.896 0.971
H 0.308 0.816 0.677
H 0.585 0.249 0.398
H 0.363 0.332 0.569
H 0.086 0.724 0.454
H 0.661 0.839 0.515
H 0.175 0.732 0.689
H 0.729 0.160 0.409
H 0.809 0.750 0.525
H 0.238 0.680 0.440
H 0.506 0.229 0.560
H 0.270 0.759 0.369
H 0.954 0.728 0.607
H 0.181 0.665 0.765
H 0.932 0.256 0.316
H 0.708 0.310 0.649
H 0.227 0.161 0.249
H 0.347 0.751 0.292
H 0.708 0.315 0.724
H 0.796 0.702 0.832
H 0.811 0.168 0.328
H 0.595 0.244 0.635
H 0.074 0.132 0.168
H 0.334 0.781 0.762
H 0.668 0.668 0.203
H 0.660 0.222 0.804
H 0.095 0.256 0.238
H 0.801 0.205 0.789
H 0.464 0.667 0.279
H 0.857 0.209 0.717
H 0.197 0.235 0.158
H 0.089 0.824 0.597
H 0.800 0.750 0.215
H 0.648 0.721 0.847
H 0.141 0.655 0.360
H 0.208 0.187 0.859
H 0.646 0.663 0.140
Si has 2 H at 1.48–1.63 Å; Mo has 4 or 6 H at 1.87–2.13 Å; H–H contacts of 0.74 Å; Si–Mo contacts of 2.47–2.48 Å; Mo–Mo contacts of 2.81–2.93 Å.
Volume 11.46 Å³/atom. Energy +0.4 meV/atom.
By those neighbours, no two Si share an anion; the Mo polyhedra share corners and edges with one another and form sheets. All the bonds between cations and anions together form isolated groups and sheets.

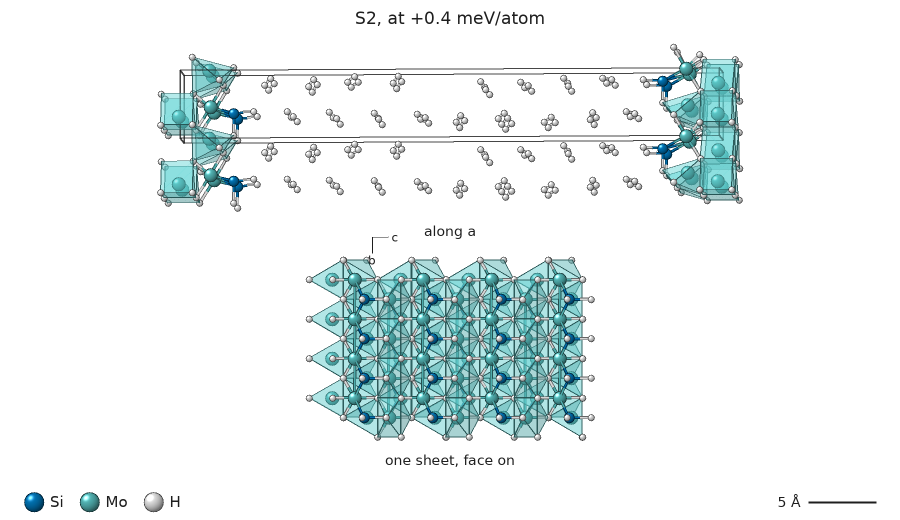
S2, at +0.4 meV/atom, seen along a (above) and as one sheet, face on (below), with its conventional cell outlined. Polyhedra are drawn round Mo where four to nine neighbours enclose it.

S3, with 52 atoms in the cell that was calculated:
P1; a 2.922, b 5.068, c 38.215, α 90.1, β 90.8, γ 90.0
Si 0.813 0.919 0.887
Si 0.855 0.921 0.105
Mo 0.834 0.890 0.996
Mo 0.846 0.562 0.056
Mo 0.322 0.059 0.936
Mo 0.346 0.060 0.056
Mo 0.822 0.561 0.936
Mo 0.334 0.395 0.996
H 0.327 0.729 0.965
H 0.350 0.385 0.080
H 0.340 0.730 0.028
H 0.318 0.384 0.912
H 0.855 0.600 0.105
H 0.828 0.224 0.966
H 0.812 0.599 0.887
H 0.840 0.224 0.026
H 0.616 0.375 0.335
H 0.022 0.379 0.590
H 0.473 0.870 0.449
H 0.433 0.878 0.533
H 0.909 0.373 0.506
H 0.481 0.470 0.324
H 0.152 0.475 0.579
H 0.020 0.451 0.492
H 0.554 0.953 0.547
H 0.609 0.964 0.459
H 0.723 0.877 0.619
H 0.018 0.468 0.411
H 0.803 0.394 0.252
H 0.448 0.381 0.676
H 0.027 0.877 0.365
H 0.871 0.468 0.744
H 0.820 0.880 0.698
H 0.080 0.874 0.285
H 0.448 0.410 0.174
H 0.313 0.465 0.663
H 0.913 0.960 0.378
H 0.220 0.470 0.821
H 0.938 0.468 0.239
H 0.270 0.962 0.787
H 0.312 0.912 0.202
H 0.736 0.377 0.756
H 0.440 0.937 0.219
H 0.951 0.964 0.711
H 0.206 0.976 0.296
H 0.345 0.379 0.833
H 0.151 0.369 0.422
H 0.412 0.880 0.775
H 0.303 0.431 0.158
H 0.589 0.978 0.628
H 0.863 0.948 0.144
H 0.805 0.946 0.848
Si has 2 H at 1.48–1.62 Å; Mo has 4 or 6 H at 1.88–2.08 Å; H–H contacts of 0.74 Å; Si–Mo contacts of 2.48 Å; Mo–Mo contacts of 2.84–2.92 Å.
Volume 10.88 Å³/atom. Energy +0.6 meV/atom.
By those neighbours, no two Si share an anion; the Mo polyhedra share corners and edges with one another and form sheets. All the bonds between cations and anions together form isolated groups and sheets.

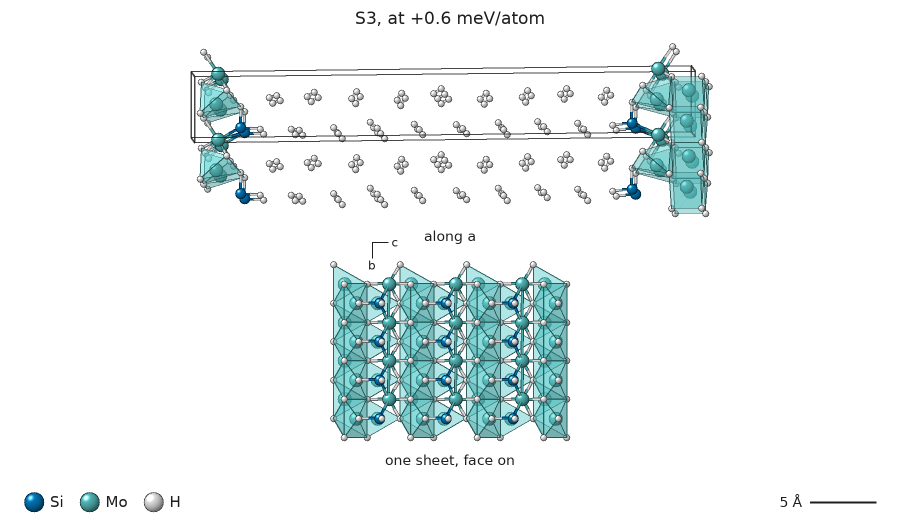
S3, at +0.6 meV/atom, seen along a (above) and as one sheet, face on (below), with its conventional cell outlined. Polyhedra are drawn round Mo where four to nine neighbours enclose it.

S4, with 52 atoms in the cell that was calculated:
P1; a 2.922, b 5.066, c 39.115, α 89.7, β 88.2, γ 90.0
Si 0.774 0.838 0.111
Si 0.866 0.846 0.897
Mo 0.820 0.812 0.004
Mo 0.845 0.486 0.945
Mo 0.295 0.979 0.063
Mo 0.345 0.984 0.945
Mo 0.795 0.481 0.063
Mo 0.320 0.317 0.004
H 0.307 0.650 0.035
H 0.355 0.310 0.922
H 0.333 0.653 0.973
H 0.285 0.304 0.086
H 0.866 0.525 0.897
H 0.807 0.146 0.034
H 0.774 0.518 0.111
H 0.833 0.147 0.974
H 0.005 0.140 0.660
H 0.566 0.159 0.410
H 0.030 0.636 0.545
H 0.143 0.656 0.464
H 0.656 0.147 0.491
H 0.133 0.232 0.672
H 0.426 0.251 0.421
H 0.534 0.223 0.504
H 0.031 0.727 0.450
H 0.910 0.738 0.535
H 0.856 0.663 0.382
H 0.418 0.230 0.586
H 0.025 0.372 0.758
H 0.247 0.185 0.329
H 0.646 0.650 0.630
H 0.097 0.320 0.260
H 0.841 0.703 0.304
H 0.542 0.645 0.710
H 0.308 0.376 0.832
H 0.357 0.268 0.342
H 0.769 0.721 0.616
H 0.300 0.393 0.176
H 0.856 0.271 0.763
H 0.678 0.831 0.213
H 0.496 0.851 0.801
H 0.241 0.229 0.249
H 0.374 0.828 0.785
H 0.751 0.796 0.291
H 0.394 0.749 0.703
H 0.188 0.289 0.166
H 0.297 0.135 0.575
H 0.535 0.743 0.224
H 0.439 0.322 0.846
H 0.990 0.768 0.373
H 0.882 0.875 0.859
H 0.758 0.866 0.149
Si has 2 H at 1.48–1.62 Å; Mo has 4 or 6 H at 1.88–2.08 Å; H–H contacts of 0.74 Å; Si–Mo contacts of 2.48 Å; Mo–Mo contacts of 2.84–2.92 Å.
Volume 11.13 Å³/atom. Energy +0.8 meV/atom.
By those neighbours, no two Si share an anion; the Mo polyhedra share corners and edges with one another and form sheets. All the bonds between cations and anions together form isolated groups and sheets.

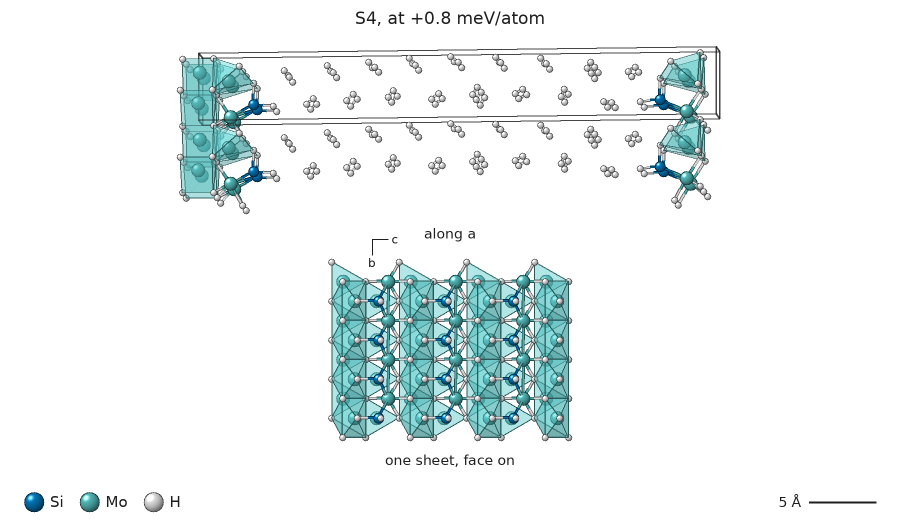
S4, at +0.8 meV/atom, seen along a (above) and as one sheet, face on (below), with its conventional cell outlined. Polyhedra are drawn round Mo where four to nine neighbours enclose it.

S5, with 52 atoms in the cell that was calculated:
P1; a 2.923, b 5.063, c 40.195, α 87.8, β 89.6, γ 90.0
Si 0.620 0.583 0.113
Si 0.638 0.646 0.905
Mo 0.629 0.645 0.009
Mo 0.634 0.991 0.952
Mo 0.124 0.458 0.067
Mo 0.134 0.493 0.952
Mo 0.624 0.956 0.067
Mo 0.129 0.140 0.009
H 0.127 0.797 0.039
H 0.136 0.175 0.929
H 0.132 0.815 0.979
H 0.122 0.126 0.090
H 0.638 0.967 0.905
H 0.627 0.302 0.038
H 0.620 0.904 0.113
H 0.632 0.319 0.981
H 0.888 0.885 0.652
H 0.429 0.922 0.410
H 0.001 0.393 0.544
H 0.877 0.399 0.464
H 0.390 0.900 0.492
H 0.758 0.800 0.664
H 0.557 0.822 0.420
H 0.511 0.818 0.504
H 0.989 0.331 0.450
H 0.127 0.297 0.534
H 0.148 0.445 0.380
H 0.615 0.790 0.583
H 0.836 0.781 0.739
H 0.795 0.980 0.327
H 0.361 0.372 0.625
H 0.667 0.960 0.256
H 0.129 0.498 0.300
H 0.305 0.392 0.702
H 0.204 0.093 0.842
H 0.664 0.881 0.338
H 0.242 0.310 0.612
H 0.039 0.998 0.177
H 0.984 0.891 0.732
H 0.074 0.490 0.209
H 0.388 0.570 0.805
H 0.548 0.049 0.244
H 0.534 0.679 0.798
H 0.256 0.412 0.289
H 0.455 0.289 0.696
H 0.157 0.101 0.167
H 0.751 0.885 0.573
H 0.205 0.566 0.221
H 0.071 0.201 0.850
H 0.013 0.347 0.371
H 0.642 0.628 0.869
H 0.617 0.543 0.150
Si has 2 H at 1.48–1.62 Å; Mo has 4 or 6 H at 1.88–2.08 Å; H–H contacts of 0.74 Å; Si–Mo contacts of 2.48 Å; Mo–Mo contacts of 2.85–2.92 Å.
Volume 11.43 Å³/atom. Energy +1.0 meV/atom.
By those neighbours, no two Si share an anion; the Mo polyhedra share corners and edges with one another and form sheets. All the bonds between cations and anions together form isolated groups and sheets.

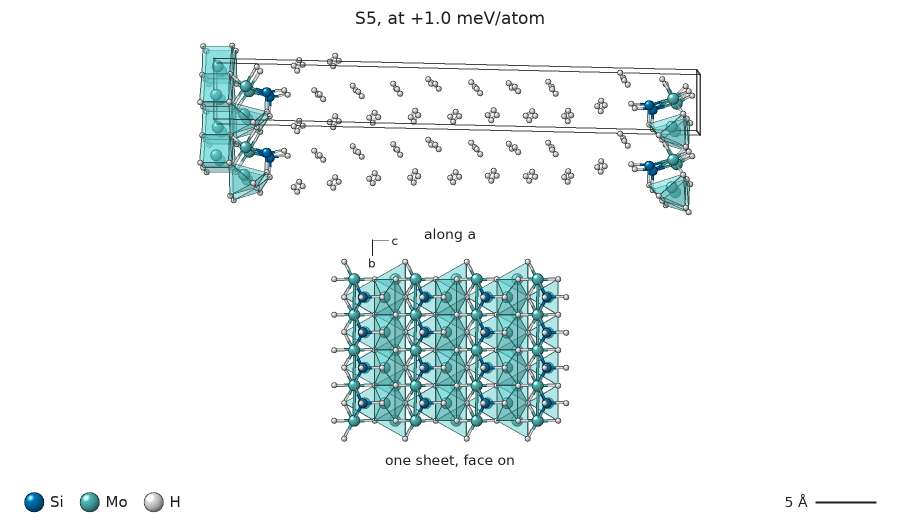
S5, at +1.0 meV/atom, seen along a (above) and as one sheet, face on (below), with its conventional cell outlined. Polyhedra are drawn round Mo where four to nine neighbours enclose it.

S6, with 52 atoms in the cell that was calculated:
P1; a 2.937, b 5.079, c 38.129, α 93.7, β 92.1, γ 90.0
Si 0.163 0.236 0.884
Si 0.765 0.901 0.102
Mo 0.715 0.815 0.995
Mo 0.742 0.517 0.054
Mo 0.685 0.122 0.933
Mo 0.242 0.015 0.053
Mo 0.185 0.619 0.932
Mo 0.213 0.322 0.992
H 0.200 0.967 0.964
H 0.253 0.352 0.077
H 0.229 0.668 0.025
H 0.163 0.558 0.884
H 0.764 0.580 0.102
H 0.699 0.468 0.961
H 0.674 0.785 0.909
H 0.728 0.169 0.023
H 0.605 0.488 0.333
H 0.919 0.580 0.588
H 0.380 0.041 0.450
H 0.312 0.065 0.533
H 0.788 0.559 0.503
H 0.737 0.579 0.322
H 0.028 0.666 0.576
H 0.898 0.644 0.490
H 0.433 0.157 0.546
H 0.269 0.138 0.462
H 0.457 0.087 0.615
H 0.918 0.616 0.406
H 0.982 0.439 0.249
H 0.628 0.608 0.672
H 0.577 0.105 0.380
H 0.150 0.723 0.741
H 0.163 0.214 0.706
H 0.070 0.063 0.298
H 0.356 0.386 0.169
H 0.751 0.697 0.661
H 0.441 0.008 0.368
H 0.567 0.755 0.818
H 0.837 0.532 0.239
H 0.578 0.236 0.784
H 0.362 0.918 0.205
H 0.021 0.638 0.752
H 0.503 0.009 0.217
H 0.279 0.119 0.694
H 0.190 0.965 0.286
H 0.707 0.674 0.830
H 0.057 0.525 0.417
H 0.706 0.149 0.772
H 0.218 0.471 0.157
H 0.589 0.184 0.627
H 0.784 0.941 0.141
H 0.143 0.197 0.845
Si has 2 H at 1.48–1.63 Å; Mo has 4 or 6 H at 1.85–2.10 Å; H–H contacts of 0.74 Å; Si–Mo contacts of 2.46 Å; Mo–Mo contacts of 2.79–2.92 Å.
Volume 10.91 Å³/atom. Energy +2.1 meV/atom.
By those neighbours, no two Si share an anion; the Mo polyhedra share corners and edges with one another and form sheets. All the bonds between cations and anions together form isolated groups and sheets.

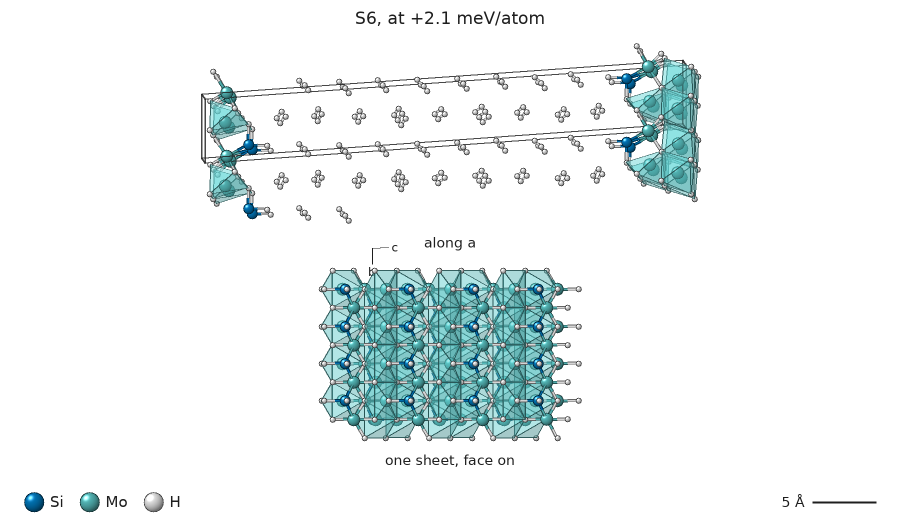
S6, at +2.1 meV/atom, seen along a (above) and as one sheet, face on (below), with its conventional cell outlined. Polyhedra are drawn round Mo where four to nine neighbours enclose it.

S7, with 52 atoms in the cell that was calculated:
P1; a 2.926, b 5.073, c 38.466, α 91.9, β 91.3, γ 90.0
Si 0.933 0.768 0.111
Si 0.868 0.987 0.894
Mo 0.900 0.044 0.001
Mo 0.882 0.359 0.942
Mo 0.419 0.889 0.063
Mo 0.382 0.859 0.943
Mo 0.919 0.397 0.063
Mo 0.401 0.541 0.004
H 0.409 0.205 0.029
H 0.375 0.529 0.919
H 0.390 0.197 0.970
H 0.934 0.446 0.111
H 0.867 0.308 0.894
H 0.909 0.724 0.032
H 0.426 0.223 0.086
H 0.891 0.699 0.972
H 0.678 0.492 0.666
H 0.428 0.416 0.413
H 0.674 0.954 0.551
H 0.740 0.922 0.468
H 0.180 0.437 0.496
H 0.549 0.399 0.676
H 0.562 0.321 0.424
H 0.296 0.355 0.509
H 0.857 0.845 0.455
H 0.804 0.855 0.540
H 0.148 0.908 0.385
H 0.270 0.374 0.593
H 0.821 0.493 0.746
H 0.797 0.389 0.330
H 0.983 0.975 0.636
H 0.004 0.260 0.257
H 0.176 0.873 0.305
H 0.155 0.006 0.714
H 0.397 0.512 0.828
H 0.681 0.307 0.343
H 0.876 0.892 0.621
H 0.398 0.230 0.176
H 0.950 0.424 0.760
H 0.387 0.748 0.212
H 0.345 0.994 0.797
H 0.864 0.350 0.246
H 0.466 0.942 0.782
H 0.284 0.786 0.291
H 0.284 0.906 0.703
H 0.537 0.328 0.167
H 0.394 0.464 0.582
H 0.532 0.843 0.223
H 0.255 0.448 0.841
H 0.010 0.806 0.376
H 0.857 0.954 0.856
H 0.944 0.799 0.150
Si has 2 H at 1.48–1.63 Å; Mo has 4 or 6 H at 1.86–2.16 Å; H–H contacts of 0.74 Å; Si–Mo contacts of 2.47 Å; Mo–Mo contacts of 2.81–2.93 Å.
Volume 10.97 Å³/atom. Energy +2.2 meV/atom.
By those neighbours, no two Si share an anion; the Mo polyhedra share corners and edges with one another and form sheets. All the bonds between cations and anions together form isolated groups and sheets.

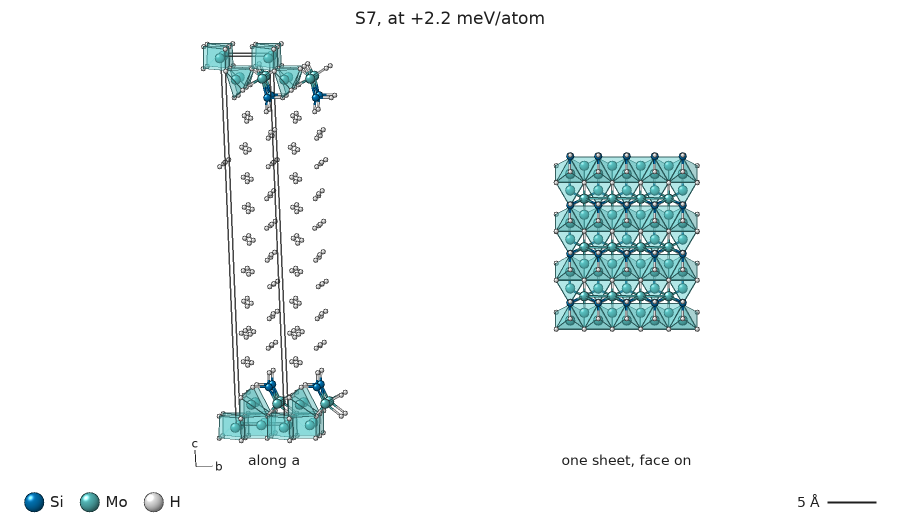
S7, at +2.2 meV/atom, seen along a (left) and as one sheet, face on (right), with its conventional cell outlined. Polyhedra are drawn round Mo where four to nine neighbours enclose it.

S8, with 52 atoms in the cell that was calculated:
P1; a 2.926, b 5.072, c 41.066, α 89.2, β 88.5, γ 90.0
Si 0.067 0.751 0.100
Si 0.140 0.503 0.897
Mo 0.104 0.461 0.997
Mo 0.123 0.137 0.942
Mo 0.583 0.624 0.055
Mo 0.623 0.638 0.942
Mo 0.083 0.116 0.055
Mo 0.603 0.964 0.000
H 0.595 0.302 0.023
H 0.631 0.965 0.920
H 0.614 0.303 0.968
H 0.066 0.073 0.100
H 0.140 0.182 0.897
H 0.093 0.784 0.026
H 0.575 0.293 0.076
H 0.114 0.802 0.970
H 0.266 0.525 0.657
H 0.624 0.576 0.419
H 0.274 0.049 0.548
H 0.263 0.074 0.471
H 0.794 0.563 0.497
H 0.396 0.618 0.667
H 0.489 0.669 0.430
H 0.678 0.643 0.510
H 0.149 0.148 0.458
H 0.146 0.147 0.539
H 0.888 0.075 0.394
H 0.681 0.635 0.588
H 0.275 0.047 0.761
H 0.153 0.588 0.342
H 0.965 0.036 0.628
H 0.033 0.678 0.273
H 0.775 0.079 0.317
H 0.802 0.019 0.703
H 0.600 0.063 0.835
H 0.276 0.669 0.354
H 0.068 0.120 0.615
H 0.599 0.303 0.159
H 0.116 0.991 0.774
H 0.694 0.775 0.195
H 0.752 0.542 0.805
H 0.184 0.565 0.269
H 0.617 0.491 0.792
H 0.647 0.176 0.308
H 0.664 0.115 0.694
H 0.451 0.188 0.156
H 0.558 0.541 0.577
H 0.537 0.709 0.207
H 0.704 0.970 0.847
H 0.028 0.175 0.385
H 0.153 0.533 0.861
H 0.055 0.724 0.136
Si has 2 H at 1.48–1.63 Å; Mo has 4 or 6 H at 1.86–2.16 Å; H–H contacts of 0.74 Å; Si–Mo contacts of 2.47 Å; Mo–Mo contacts of 2.81–2.92 Å.
Volume 11.72 Å³/atom. Energy +3.0 meV/atom.
By those neighbours, no two Si share an anion; the Mo polyhedra share corners and edges with one another and form sheets. All the bonds between cations and anions together form isolated groups and sheets.

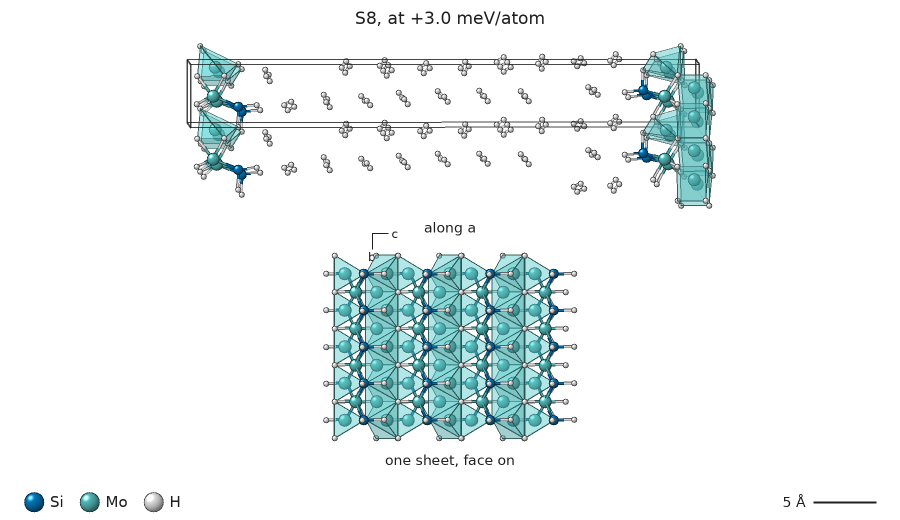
S8, at +3.0 meV/atom, seen along a (above) and as one sheet, face on (below), with its conventional cell outlined. Polyhedra are drawn round Mo where four to nine neighbours enclose it.

S9, with 52 atoms in the cell that was calculated:
P1; a 2.930, b 5.093, c 38.644, α 93.2, β 92.1, γ 90.0
Si 0.113 0.250 0.889
Si 0.216 0.402 0.103
Mo 0.664 0.826 0.996
Mo 0.193 0.021 0.056
Mo 0.636 0.135 0.937
Mo 0.693 0.517 0.055
Mo 0.135 0.631 0.936
Mo 0.164 0.326 0.996
H 0.150 0.978 0.966
H 0.704 0.853 0.079
H 0.679 0.174 0.027
H 0.113 0.571 0.888
H 0.216 0.081 0.104
H 0.649 0.479 0.965
H 0.624 0.800 0.913
H 0.178 0.674 0.025
H 0.825 0.962 0.321
H 0.931 0.684 0.581
H 0.512 0.501 0.432
H 0.427 0.093 0.536
H 0.900 0.015 0.473
H 0.957 0.040 0.309
H 0.083 0.592 0.590
H 0.054 0.104 0.464
H 0.592 0.163 0.549
H 0.365 0.598 0.442
H 0.403 0.101 0.618
H 0.359 0.076 0.386
H 0.377 0.921 0.244
H 0.669 0.624 0.674
H 0.010 0.564 0.367
H 0.084 0.729 0.744
H 0.207 0.218 0.710
H 0.297 0.534 0.290
H 0.803 0.888 0.169
H 0.786 0.703 0.662
H 0.863 0.475 0.355
H 0.514 0.768 0.823
H 0.234 0.014 0.234
H 0.519 0.245 0.790
H 0.746 0.414 0.202
H 0.957 0.645 0.756
H 0.887 0.488 0.216
H 0.323 0.126 0.698
H 0.431 0.441 0.279
H 0.657 0.687 0.834
H 0.508 0.991 0.397
H 0.643 0.158 0.777
H 0.666 0.955 0.156
H 0.546 0.199 0.629
H 0.235 0.442 0.142
H 0.095 0.210 0.850
Si has 2 H at 1.48–1.64 Å; Mo has 4 or 6 H at 1.85–2.08 Å; H–H contacts of 0.74 Å; Si–Mo contacts of 2.47 Å; Mo–Mo contacts of 2.83–2.92 Å.
Volume 11.07 Å³/atom. Energy +3.1 meV/atom.
By those neighbours, no two Si share an anion; the Mo polyhedra share corners and edges with one another and form sheets. All the bonds between cations and anions together form isolated groups and sheets.

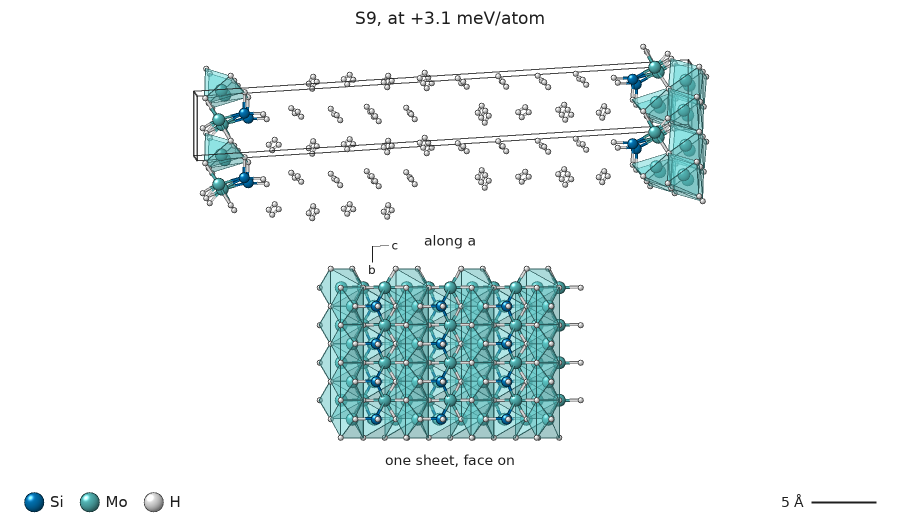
S9, at +3.1 meV/atom, seen along a (above) and as one sheet, face on (below), with its conventional cell outlined. Polyhedra are drawn round Mo where four to nine neighbours enclose it.

S10, with 52 atoms in the cell that was calculated:
P1; a 2.938, b 5.084, c 38.129, α 87.9, β 88.1, γ 90.0
Si 0.807 0.366 0.888
Si 0.716 0.634 0.106
Mo 0.761 0.629 0.999
Mo 0.736 0.286 0.058
Mo 0.287 0.481 0.937
Mo 0.236 0.785 0.057
Mo 0.787 0.992 0.936
Mo 0.263 0.135 0.995
H 0.273 0.795 0.971
H 0.226 0.104 0.081
H 0.248 0.458 0.029
H 0.807 0.043 0.888
H 0.716 0.313 0.106
H 0.774 0.315 0.968
H 0.297 0.817 0.914
H 0.749 0.963 0.027
H 0.681 0.073 0.327
H 0.891 0.023 0.593
H 0.413 0.600 0.454
H 0.432 0.461 0.549
H 0.958 0.072 0.510
H 0.782 0.145 0.341
H 0.755 0.933 0.583
H 0.838 0.990 0.497
H 0.308 0.563 0.539
H 0.285 0.501 0.465
H 0.212 0.506 0.621
H 0.879 0.025 0.414
H 0.548 0.158 0.253
H 0.301 0.978 0.678
H 0.323 0.644 0.371
H 0.939 0.946 0.757
H 0.931 0.467 0.699
H 0.273 0.659 0.287
H 0.136 0.167 0.173
H 0.443 0.898 0.666
H 0.194 0.552 0.383
H 0.406 0.843 0.821
H 0.690 0.061 0.244
H 0.404 0.353 0.789
H 0.163 0.652 0.206
H 0.803 0.859 0.746
H 0.029 0.575 0.219
H 0.794 0.374 0.711
H 0.146 0.568 0.299
H 0.266 0.908 0.835
H 0.735 0.121 0.423
H 0.274 0.430 0.775
H 0.250 0.081 0.160
H 0.338 0.407 0.631
H 0.699 0.646 0.145
H 0.824 0.397 0.849
Si has 2 H at 1.48–1.64 Å; Mo has 4 or 6 H at 1.84–2.19 Å; H–H contacts of 0.74 Å; Si–Mo contacts of 2.46–2.47 Å; Mo–Mo contacts of 2.78–2.92 Å.
Volume 10.94 Å³/atom. Energy +4.4 meV/atom.
By those neighbours, no two Si share an anion; the Mo polyhedra share corners and edges with one another and form sheets. All the bonds between cations and anions together form isolated groups and sheets.

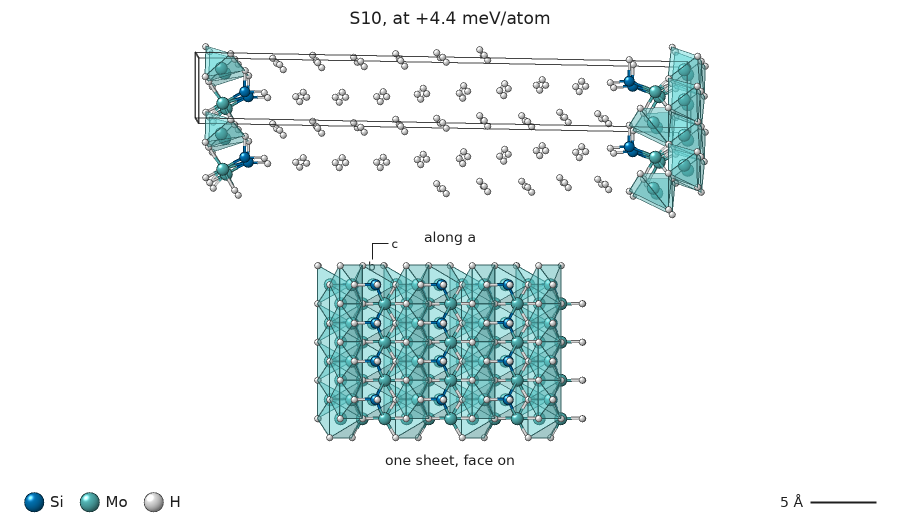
S10, at +4.4 meV/atom, seen along a (above) and as one sheet, face on (below), with its conventional cell outlined. Polyhedra are drawn round Mo where four to nine neighbours enclose it.

S11, with 52 atoms in the cell that was calculated:
P1; a 2.926, b 5.074, c 38.546, α 93.6, β 90.0, γ 90.0
Si 0.259 0.773 0.889
Si 0.760 0.378 0.106
Mo 0.259 0.126 0.999
Mo 0.260 0.487 0.057
Mo 0.759 0.930 0.937
Mo 0.759 0.995 0.058
Mo 0.259 0.437 0.937
Mo 0.760 0.625 0.996
H 0.759 0.272 0.970
H 0.760 0.056 0.106
H 0.759 0.312 0.028
H 0.259 0.452 0.889
H 0.260 0.826 0.081
H 0.260 0.783 0.967
H 0.759 0.246 0.914
H 0.260 0.798 0.024
H 0.562 0.945 0.323
H 0.596 0.184 0.581
H 0.900 0.516 0.462
H 0.067 0.545 0.542
H 0.492 0.133 0.501
H 0.465 0.034 0.337
H 0.754 0.076 0.585
H 0.641 0.027 0.494
H 0.220 0.654 0.538
H 0.032 0.606 0.451
H 0.229 0.693 0.629
H 0.449 0.078 0.419
H 0.823 0.999 0.251
H 0.518 0.198 0.661
H 0.878 0.555 0.366
H 0.358 0.158 0.755
H 0.064 0.726 0.711
H 0.028 0.512 0.283
H 0.190 0.962 0.172
H 0.654 0.112 0.672
H 0.001 0.470 0.378
H 0.699 0.294 0.823
H 0.685 0.901 0.240
H 0.667 0.682 0.777
H 0.237 0.472 0.205
H 0.224 0.245 0.744
H 0.367 0.395 0.217
H 0.938 0.629 0.700
H 0.141 0.430 0.296
H 0.809 0.211 0.836
H 0.323 0.982 0.407
H 0.792 0.764 0.791
H 0.310 0.867 0.160
H 0.085 0.591 0.620
H 0.760 0.421 0.144
H 0.259 0.779 0.850
Si has 2 H at 1.48–1.63 Å; Mo has 4 or 6 H at 1.86–2.15 Å; H–H contacts of 0.74 Å; Si–Mo contacts of 2.47 Å; Mo–Mo contacts of 2.82–2.93 Å.
Volume 10.98 Å³/atom. Energy +4.9 meV/atom.
By those neighbours, no two Si share an anion; the Mo polyhedra share corners and edges with one another and form sheets. All the bonds between cations and anions together form isolated groups and sheets.

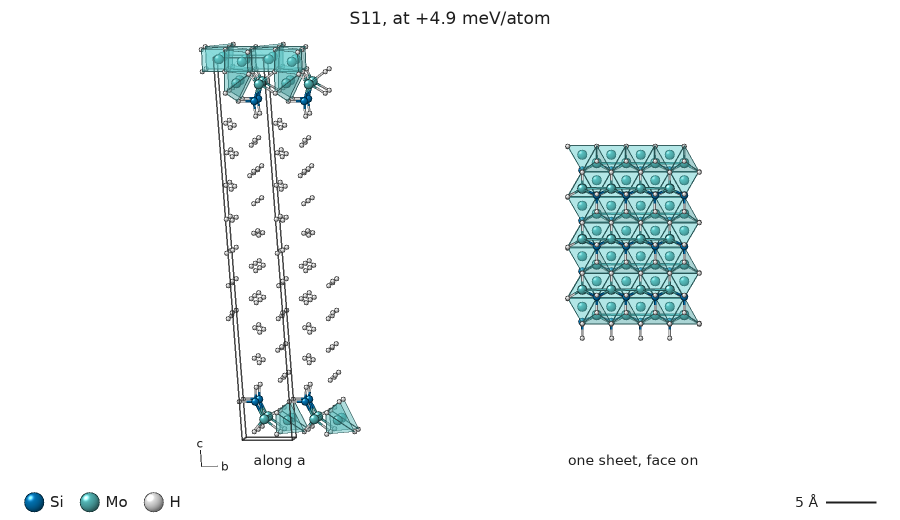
S11, at +4.9 meV/atom, seen along a (left) and as one sheet, face on (right), with its conventional cell outlined. Polyhedra are drawn round Mo where four to nine neighbours enclose it.

S12, with 52 atoms in the cell that was calculated:
P1; a 2.935, b 5.087, c 37.978, α 88.7, β 89.4, γ 90.0
Si 0.662 0.763 0.111
Si 0.191 0.631 0.893
Mo 0.676 0.084 0.002
Mo 0.185 0.263 0.941
Mo 0.168 0.901 0.062
Mo 0.685 0.759 0.942
Mo 0.668 0.412 0.062
Mo 0.177 0.578 0.002
H 0.173 0.238 0.029
H 0.192 0.310 0.892
H 0.681 0.423 0.970
H 0.661 0.440 0.111
H 0.688 0.088 0.917
H 0.672 0.748 0.031
H 0.165 0.226 0.085
H 0.181 0.921 0.972
H 0.999 0.105 0.673
H 0.338 0.245 0.406
H 0.289 0.718 0.545
H 0.706 0.649 0.452
H 0.133 0.232 0.489
H 0.890 0.181 0.658
H 0.469 0.153 0.417
H 0.263 0.134 0.500
H 0.844 0.739 0.463
H 0.422 0.632 0.534
H 0.992 0.745 0.381
H 0.788 0.112 0.584
H 0.243 0.189 0.746
H 0.142 0.261 0.324
H 0.338 0.698 0.628
H 0.740 0.279 0.244
H 0.451 0.761 0.302
H 0.436 0.685 0.712
H 0.755 0.192 0.826
H 0.008 0.162 0.335
H 0.467 0.612 0.616
H 0.095 0.203 0.178
H 0.100 0.095 0.756
H 0.093 0.706 0.210
H 0.657 0.682 0.793
H 0.630 0.184 0.257
H 0.785 0.607 0.779
H 0.591 0.672 0.291
H 0.557 0.598 0.700
H 0.224 0.284 0.165
H 0.928 0.210 0.574
H 0.205 0.767 0.225
H 0.643 0.100 0.839
H 0.867 0.660 0.369
H 0.197 0.663 0.854
H 0.656 0.776 0.150
Si has 2 H at 1.48–1.64 Å; Mo has 4 or 6 H at 1.85–2.15 Å; H–H contacts of 0.74 Å; Si–Mo contacts of 2.47 Å; Mo–Mo contacts of 2.84–2.92 Å.
Volume 10.90 Å³/atom. Energy +5.3 meV/atom.
By those neighbours, no two Si share an anion; the Mo polyhedra share corners and edges with one another and form sheets. All the bonds between cations and anions together form isolated groups and sheets.

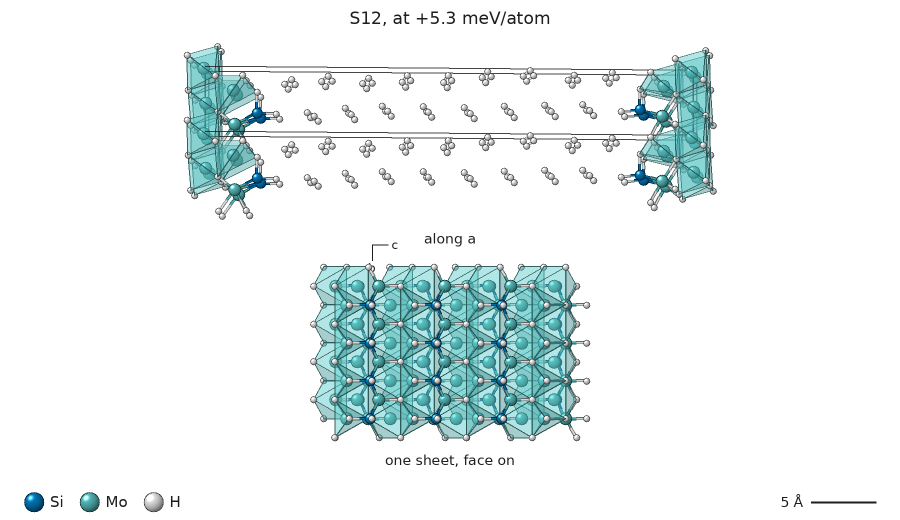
S12, at +5.3 meV/atom, seen along a (above) and as one sheet, face on (below), with its conventional cell outlined. Polyhedra are drawn round Mo where four to nine neighbours enclose it.

S13, with 52 atoms in the cell that was calculated:
P1; a 2.926, b 5.072, c 39.607, α 90.6, β 90.5, γ 90.0
Si 0.434 0.204 0.110
Si 0.909 0.687 0.899
Mo 0.421 0.495 0.003
Mo 0.414 0.824 0.946
Mo 0.929 0.333 0.062
Mo 0.915 0.331 0.946
Mo 0.429 0.841 0.063
Mo 0.922 0.995 0.006
H 0.925 0.656 0.031
H 0.909 0.365 0.899
H 0.918 0.665 0.975
H 0.434 0.882 0.110
H 0.412 0.149 0.923
H 0.425 0.169 0.034
H 0.931 0.662 0.085
H 0.418 0.152 0.978
H 0.855 0.679 0.669
H 0.897 0.744 0.412
H 0.606 0.154 0.533
H 0.461 0.150 0.453
H 0.038 0.742 0.493
H 0.991 0.747 0.656
H 0.768 0.652 0.422
H 0.904 0.649 0.504
H 0.330 0.245 0.463
H 0.485 0.246 0.545
H 0.212 0.243 0.382
H 0.994 0.754 0.576
H 0.003 0.137 0.764
H 0.804 0.747 0.330
H 0.568 0.260 0.625
H 0.609 0.660 0.253
H 0.137 0.255 0.298
H 0.500 0.247 0.707
H 0.475 0.245 0.839
H 0.668 0.653 0.340
H 0.433 0.164 0.615
H 0.002 0.764 0.175
H 0.843 0.214 0.775
H 0.268 0.173 0.220
H 0.507 0.728 0.799
H 0.766 0.775 0.253
H 0.346 0.632 0.791
H 0.287 0.144 0.293
H 0.354 0.195 0.693
H 0.871 0.673 0.164
H 0.123 0.657 0.586
H 0.123 0.263 0.210
H 0.344 0.128 0.844
H 0.341 0.155 0.371
H 0.905 0.708 0.861
H 0.439 0.232 0.147
Si has 2 H at 1.48–1.63 Å; Mo has 4 or 6 H at 1.86–2.15 Å; H–H contacts of 0.74 Å; Si–Mo contacts of 2.47 Å; Mo–Mo contacts of 2.82–2.90 Å.
Volume 11.30 Å³/atom. Energy +5.3 meV/atom.
By those neighbours, no two Si share an anion; the Mo polyhedra share corners and edges with one another and form sheets. All the bonds between cations and anions together form isolated groups and sheets.

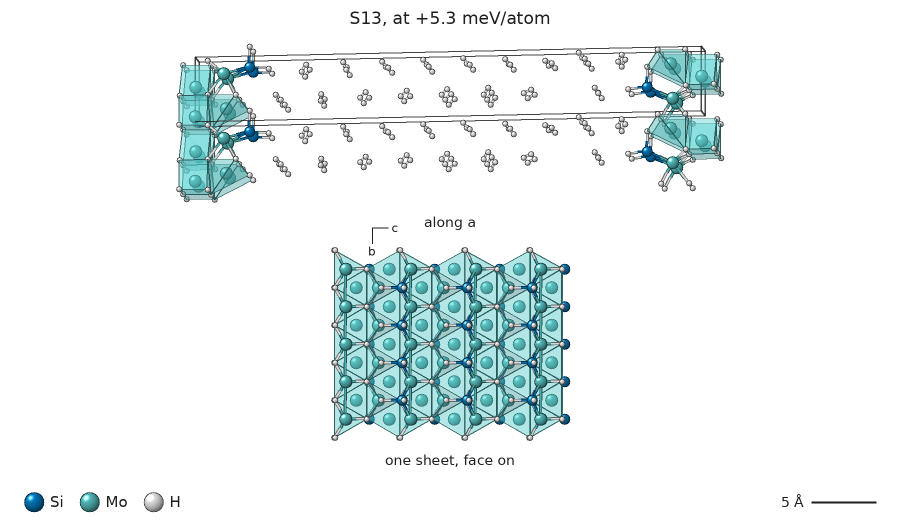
S13, at +5.3 meV/atom, seen along a (above) and as one sheet, face on (below), with its conventional cell outlined. Polyhedra are drawn round Mo where four to nine neighbours enclose it.

S14, with 52 atoms in the cell that was calculated:
P1; a 2.924, b 5.072, c 38.287, α 90.1, β 90.5, γ 90.0
Si 0.856 0.275 0.891
Si 0.883 0.278 0.109
Mo 0.369 0.476 0.000
Mo 0.376 0.145 0.060
Mo 0.362 0.144 0.940
Mo 0.876 0.637 0.061
Mo 0.862 0.635 0.939
Mo 0.869 0.974 0.000
H 0.866 0.307 0.970
H 0.882 0.600 0.109
H 0.873 0.307 0.030
H 0.856 0.597 0.891
H 0.373 0.815 0.028
H 0.379 0.819 0.084
H 0.359 0.817 0.916
H 0.366 0.815 0.972
H 0.668 0.727 0.338
H 0.123 0.698 0.588
H 0.580 0.215 0.451
H 0.723 0.203 0.535
H 0.035 0.708 0.505
H 0.795 0.818 0.326
H 0.261 0.796 0.578
H 0.161 0.801 0.493
H 0.590 0.297 0.546
H 0.450 0.306 0.463
H 0.807 0.209 0.618
H 0.997 0.813 0.410
H 0.983 0.724 0.253
H 0.347 0.714 0.676
H 0.396 0.222 0.369
H 0.958 0.804 0.759
H 0.706 0.219 0.713
H 0.258 0.230 0.287
H 0.312 0.726 0.176
H 0.194 0.780 0.663
H 0.268 0.314 0.380
H 0.423 0.718 0.825
H 0.848 0.818 0.242
H 0.283 0.302 0.779
H 0.391 0.227 0.209
H 0.812 0.711 0.749
H 0.533 0.316 0.220
H 0.860 0.292 0.701
H 0.141 0.315 0.300
H 0.300 0.810 0.837
H 0.869 0.719 0.421
H 0.427 0.219 0.790
H 0.430 0.815 0.163
H 0.665 0.292 0.629
H 0.887 0.253 0.148
H 0.852 0.249 0.852
Si has 2 H at 1.48–1.63 Å; Mo has 4 or 6 H at 1.86–2.12 Å; H–H contacts of 0.74 Å; Si–Mo contacts of 2.47 Å; Mo–Mo contacts of 2.85–2.92 Å.
Volume 10.92 Å³/atom. Energy +5.4 meV/atom.
By those neighbours, no two Si share an anion; the Mo polyhedra share corners and edges with one another and form sheets. All the bonds between cations and anions together form isolated groups and sheets.

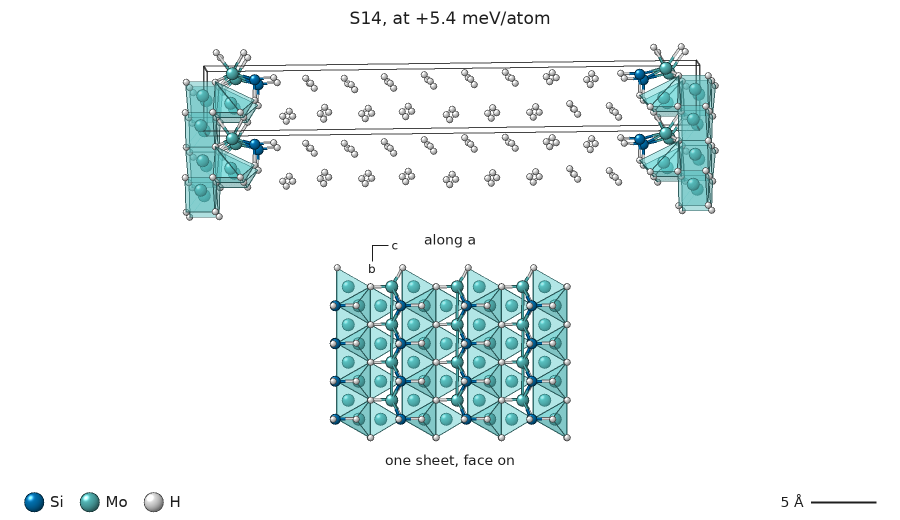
S14, at +5.4 meV/atom, seen along a (above) and as one sheet, face on (below), with its conventional cell outlined. Polyhedra are drawn round Mo where four to nine neighbours enclose it.

S15, with 52 atoms in the cell that was calculated:
P1; a 2.938, b 5.086, c 38.189, α 90.3, β 91.8, γ 90.0
Si 0.785 0.825 0.109
Si 0.197 0.917 0.891
Mo 0.740 0.122 0.998
Mo 0.216 0.278 0.939
Mo 0.265 0.954 0.060
Mo 0.717 0.788 0.940
Mo 0.765 0.464 0.061
Mo 0.241 0.620 0.002
H 0.251 0.278 0.027
H 0.707 0.458 0.917
H 0.730 0.463 0.973
H 0.785 0.503 0.109
H 0.196 0.239 0.891
H 0.752 0.798 0.029
H 0.274 0.284 0.083
H 0.229 0.944 0.971
H 0.976 0.377 0.674
H 0.961 0.402 0.408
H 0.154 0.942 0.548
H 0.371 0.831 0.454
H 0.802 0.433 0.492
H 0.865 0.450 0.659
H 0.103 0.312 0.419
H 0.937 0.341 0.503
H 0.512 0.927 0.464
H 0.274 0.855 0.536
H 0.636 0.894 0.382
H 0.690 0.356 0.588
H 0.197 0.474 0.746
H 0.517 0.387 0.326
H 0.286 0.958 0.630
H 0.845 0.357 0.243
H 0.871 0.870 0.304
H 0.418 0.960 0.712
H 0.734 0.455 0.824
H 0.385 0.295 0.337
H 0.405 0.869 0.618
H 0.261 0.268 0.174
H 0.064 0.372 0.755
H 0.225 0.782 0.209
H 0.628 0.959 0.793
H 0.736 0.282 0.257
H 0.751 0.890 0.779
H 0.986 0.788 0.290
H 0.535 0.870 0.700
H 0.384 0.368 0.164
H 0.821 0.454 0.578
H 0.363 0.860 0.222
H 0.610 0.396 0.839
H 0.499 0.796 0.372
H 0.182 0.895 0.852
H 0.799 0.846 0.148
Si has 2 H at 1.48–1.64 Å; Mo has 4 or 6 H at 1.84–2.18 Å; H–H contacts of 0.74 Å; Si–Mo contacts of 2.46 Å; Mo–Mo contacts of 2.80–2.91 Å.
Volume 10.97 Å³/atom. Energy +7.1 meV/atom.
By those neighbours, no two Si share an anion; the Mo polyhedra share corners and edges with one another and form sheets. All the bonds between cations and anions together form isolated groups and sheets.

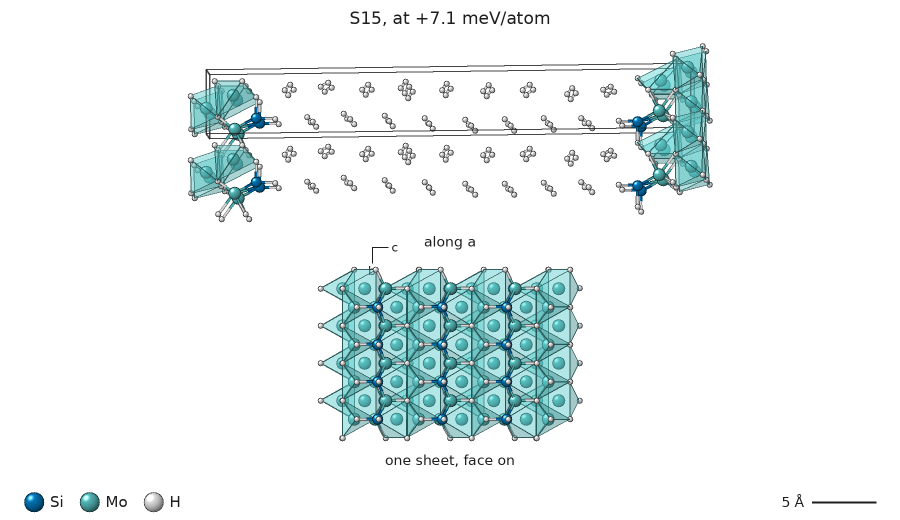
S15, at +7.1 meV/atom, seen along a (above) and as one sheet, face on (below), with its conventional cell outlined. Polyhedra are drawn round Mo where four to nine neighbours enclose it.

S16, with 52 atoms in the cell that was calculated:
P1; a 2.937, b 5.085, c 38.213, α 87.3, β 88.0, γ 90.0
Si 0.191 0.207 0.112
Si 0.289 0.884 0.894
Mo 0.240 0.545 0.003
Mo 0.267 0.227 0.942
Mo 0.713 0.352 0.063
Mo 0.767 0.738 0.943
Mo 0.213 0.864 0.064
Mo 0.740 0.045 0.003
H 0.728 0.699 0.030
H 0.777 0.417 0.920
H 0.752 0.391 0.976
H 0.191 0.883 0.112
H 0.288 0.207 0.894
H 0.227 0.204 0.032
H 0.702 0.674 0.086
H 0.253 0.887 0.974
H 0.312 0.406 0.674
H 0.109 0.632 0.407
H 0.595 0.049 0.546
H 0.577 0.011 0.451
H 0.052 0.578 0.490
H 0.213 0.487 0.659
H 0.242 0.531 0.417
H 0.169 0.486 0.503
H 0.705 0.098 0.462
H 0.728 0.958 0.535
H 0.784 0.144 0.380
H 0.131 0.432 0.586
H 0.438 0.470 0.747
H 0.677 0.667 0.323
H 0.675 0.011 0.630
H 0.051 0.704 0.244
H 0.050 0.177 0.302
H 0.720 0.973 0.714
H 0.878 0.441 0.827
H 0.536 0.578 0.334
H 0.807 0.927 0.618
H 0.595 0.638 0.178
H 0.294 0.368 0.757
H 0.582 0.132 0.212
H 0.827 0.946 0.795
H 0.188 0.612 0.255
H 0.962 0.880 0.781
H 0.187 0.096 0.290
H 0.848 0.887 0.702
H 0.734 0.721 0.165
H 0.273 0.538 0.577
H 0.714 0.204 0.225
H 0.738 0.374 0.841
H 0.654 0.055 0.369
H 0.307 0.877 0.855
H 0.173 0.213 0.151
Si has 2 H at 1.48–1.64 Å; Mo has 4 or 6 H at 1.85–2.15 Å; H–H contacts of 0.74 Å; Si–Mo contacts of 2.47 Å; Mo–Mo contacts of 2.83–2.89 Å.
Volume 10.96 Å³/atom. Energy +8.1 meV/atom.
By those neighbours, no two Si share an anion; the Mo polyhedra share corners and edges with one another and form sheets. All the bonds between cations and anions together form isolated groups and sheets.

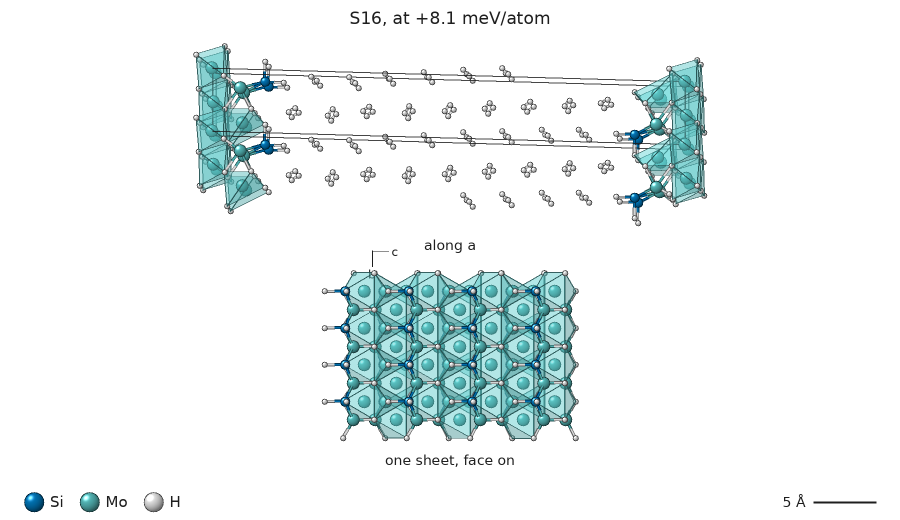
S16, at +8.1 meV/atom, seen along a (above) and as one sheet, face on (below), with its conventional cell outlined. Polyhedra are drawn round Mo where four to nine neighbours enclose it.

S36, with 52 atoms in the cell that was calculated:
P1; a 4.059, b 4.060, c 38.703, α 92.1, β 92.7, γ 90.0
Si 0.414 0.681 0.093
Si 0.830 0.116 0.909
Mo 0.371 0.648 0.999
Mo 0.849 0.630 0.949
Mo 0.396 0.167 0.053
Mo 0.349 0.130 0.949
Mo 0.896 0.667 0.053
Mo 0.874 0.149 0.003
H 0.872 0.649 0.001
H 0.372 0.149 0.001
H 0.348 0.630 0.946
H 0.918 0.683 0.098
H 0.329 0.114 0.904
H 0.897 0.168 0.056
H 0.416 0.182 0.098
H 0.828 0.616 0.904
H 0.187 0.489 0.679
H 0.508 0.892 0.461
H 0.687 0.071 0.545
H 0.976 0.452 0.411
H 0.039 0.540 0.498
H 0.171 0.611 0.665
H 0.635 0.998 0.454
H 0.173 0.426 0.504
H 0.116 0.369 0.420
H 0.565 0.935 0.543
H 0.589 0.905 0.367
H 0.197 0.457 0.590
H 0.282 0.656 0.754
H 0.073 0.300 0.335
H 0.690 0.111 0.635
H 0.899 0.279 0.238
H 0.426 0.767 0.293
H 0.694 0.131 0.721
H 0.255 0.534 0.849
H 0.936 0.359 0.324
H 0.631 0.974 0.623
H 0.882 0.229 0.150
H 0.205 0.522 0.763
H 0.513 0.747 0.197
H 0.722 0.172 0.802
H 0.041 0.236 0.250
H 0.360 0.667 0.842
H 0.556 0.817 0.281
H 0.714 0.997 0.708
H 0.013 0.167 0.162
H 0.097 0.591 0.582
H 0.395 0.721 0.210
H 0.818 0.034 0.794
H 0.461 0.839 0.378
H 0.815 0.104 0.870
H 0.432 0.694 0.132
Si has 1 H at 1.48 Å; Mo has 4 or 5 H at 1.74–2.03 Å; H–H contacts of 0.74 Å; Mo–Mo contacts of 2.80–2.88 Å.
Volume 12.24 Å³/atom. Energy +12.0 meV/atom.
By those neighbours, no two Si share an anion; the Mo polyhedra share corners and edges with one another and form sheets. All the bonds between cations and anions together form isolated groups and sheets.

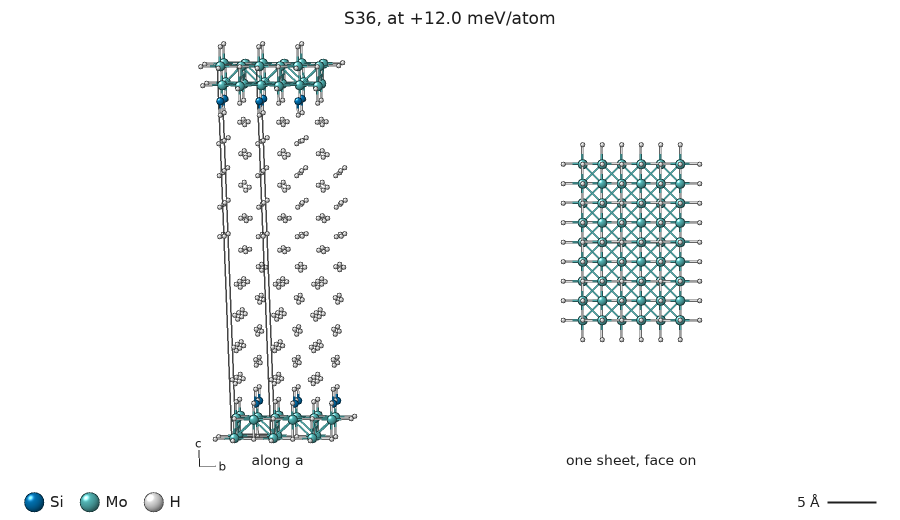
S36, at +12.0 meV/atom, seen along a (left) and as one sheet, face on (right), with its conventional cell outlined.

S41, with 52 atoms in the cell that was calculated:
P1; a 4.059, b 4.060, c 39.783, α 92.5, β 92.8, γ 90.0
Si 0.374 0.570 0.907
Si 0.959 0.149 0.086
Mo 0.417 0.610 0.999
Mo 0.440 0.131 0.047
Mo 0.892 0.587 0.946
Mo 0.940 0.631 0.047
Mo 0.391 0.087 0.946
Mo 0.915 0.108 0.994
H 0.416 0.109 0.996
H 0.916 0.609 0.996
H 0.441 0.632 0.050
H 0.371 0.067 0.902
H 0.963 0.649 0.091
H 0.889 0.086 0.943
H 0.865 0.567 0.902
H 0.458 0.149 0.091
H 0.526 0.813 0.316
H 0.009 0.525 0.540
H 0.835 0.324 0.458
H 0.457 0.069 0.588
H 0.342 0.995 0.501
H 0.424 0.731 0.328
H 0.886 0.401 0.545
H 0.468 0.864 0.500
H 0.563 0.933 0.582
H 0.962 0.449 0.455
H 0.211 0.480 0.645
H 0.452 0.744 0.413
H 0.398 0.623 0.235
H 0.720 0.983 0.675
H 0.849 0.224 0.366
H 0.835 0.149 0.769
H 0.240 0.642 0.716
H 0.893 0.262 0.275
H 0.552 0.735 0.146
H 0.763 0.128 0.686
H 0.955 0.356 0.375
H 0.879 0.107 0.853
H 0.530 0.750 0.235
H 0.359 0.526 0.806
H 0.908 0.252 0.193
H 0.781 0.010 0.757
H 0.424 0.606 0.148
H 0.283 0.496 0.726
H 0.017 0.146 0.282
H 0.794 0.978 0.842
H 0.328 0.875 0.410
H 0.309 0.649 0.794
H 0.034 0.125 0.197
H 0.187 0.608 0.632
H 0.974 0.165 0.124
H 0.352 0.554 0.869
Si has 1 H at 1.48 Å; Mo has 4 or 5 H at 1.74–2.03 Å; H–H contacts of 0.74–0.75 Å; Mo–Mo contacts of 2.80–2.88 Å.
Volume 12.58 Å³/atom. Energy +12.3 meV/atom.
By those neighbours, no two Si share an anion; the Mo polyhedra share corners and edges with one another and form sheets. All the bonds between cations and anions together form isolated groups and sheets.

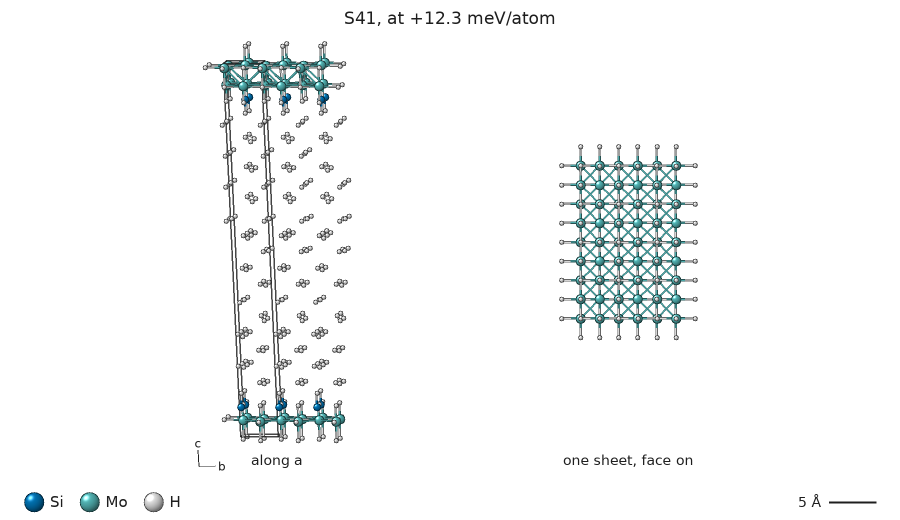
S41, at +12.3 meV/atom, seen along a (left) and as one sheet, face on (right), with its conventional cell outlined.

S59, with 52 atoms in the cell that was calculated:
P1; a 4.056, b 4.058, c 38.820, α 90.8, β 90.5, γ 90.0
Si 0.607 0.498 0.906
Si 0.623 0.520 0.090
Mo 0.114 0.009 0.998
Mo 0.619 0.016 0.050
Mo 0.110 0.503 0.946
Mo 0.119 0.516 0.050
Mo 0.610 0.003 0.946
Mo 0.615 0.509 0.998
H 0.614 0.009 0.998
H 0.115 0.509 0.998
H 0.119 0.016 0.052
H 0.105 0.497 0.901
H 0.123 0.521 0.095
H 0.110 0.002 0.944
H 0.607 0.997 0.901
H 0.623 0.023 0.095
H 0.158 0.983 0.321
H 0.614 0.514 0.544
H 0.562 0.644 0.453
H 0.092 0.122 0.591
H 0.128 0.150 0.504
H 0.199 0.117 0.333
H 0.480 0.638 0.545
H 0.011 0.023 0.497
H 0.963 0.009 0.584
H 0.662 0.509 0.460
H 0.457 0.591 0.635
H 0.093 0.999 0.409
H 0.196 0.112 0.247
H 0.956 0.992 0.668
H 0.629 0.628 0.365
H 0.102 0.032 0.763
H 0.586 0.487 0.709
H 0.676 0.618 0.278
H 0.151 0.975 0.145
H 0.091 0.069 0.678
H 0.682 0.493 0.376
H 0.152 0.016 0.851
H 0.179 0.974 0.235
H 0.486 0.521 0.804
H 0.680 0.595 0.193
H 0.965 0.986 0.752
H 0.115 0.099 0.159
H 0.452 0.544 0.721
H 0.704 0.484 0.290
H 0.018 0.960 0.839
H 0.172 0.139 0.419
H 0.607 0.486 0.790
H 0.689 0.474 0.207
H 0.590 0.501 0.626
H 0.626 0.526 0.128
H 0.602 0.493 0.868
Si has 1 H at 1.48 Å; Mo has 4 or 6 H at 1.74–2.09 Å; H–H contacts of 0.74–0.75 Å; Mo–Mo contacts of 2.86–2.87 Å.
Volume 12.29 Å³/atom. Energy +13.1 meV/atom.
By those neighbours, no two Si share an anion; the Mo polyhedra share corners and edges with one another and form sheets. All the bonds between cations and anions together form isolated groups and sheets.

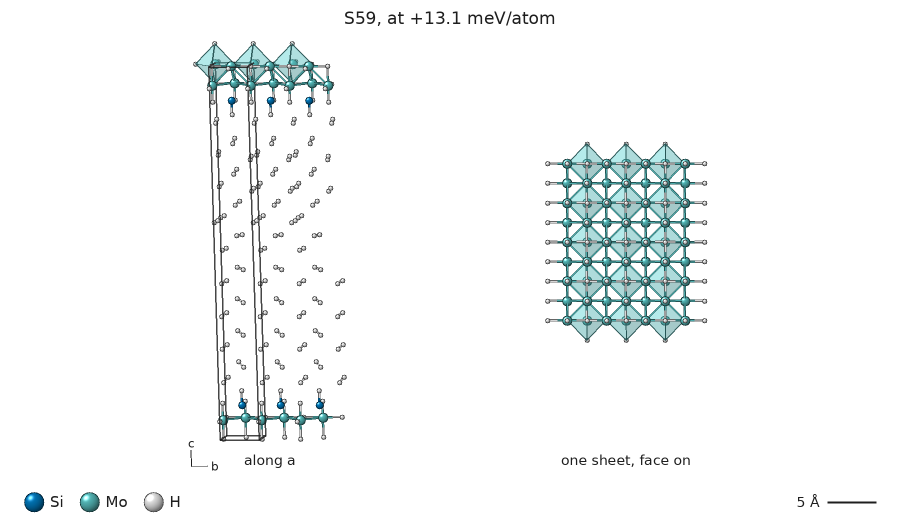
S59, at +13.1 meV/atom, seen along a (left) and as one sheet, face on (right), with its conventional cell outlined. Polyhedra are drawn round Mo where four to nine neighbours enclose it.

The lowest state's formation energy from the elements is 0.026 eV per atom. It lies at +70.6 meV/atom against the lowest mixture of the competing phases that were tried. At 0 K in this potential, SiMo3H22 is unstable against decomposition into SiMo3 and H2. In this potential, at 100, 200, 300, 450, 600, 750 and 900 K SiMo3H22 is unstable, and would split into SiMo3 and H2 gas.
